# Infrared spectrum and reflectivity: Sm4Au3Br11, polymorph S6

The nominal charges in Sm4Au3Br11 are Sm +2, Au +1 and Br -1.

## The lines

A vibration absorbs infrared light if it moves charge. Its dipole p is the sum over the atoms of the Born charge times the mass-weighted eigenvector over the root of the mass. The modes are from r²SCAN+rVV10 and the Born charges from HSE06, both in our DFT code. A line's strength, averaged over directions, is 974.88 |p|² in km/mol of cells, with p in e/√amu. For the strongest, at 129 cm⁻¹ (Au), that is 974.88 × 0.71827 = 700.2 km/mol, or 350.1 for each of the cell's 2 formula units.

The log of the vibrations tells of the spins and the 4f electrons.

| cm⁻¹ | µm | Symmetry | Strength (km/mol per formula unit) | Share of all (%) | Share along x, y, z (%) | Kinetic energy and motion |
| --- | --- | --- | --- | --- | --- | --- |
| 23.9 | 417.9 | Au | 1.54 | 0.1 | 66 7 26 | Au 48%, Br 31%, Sm 21% |
| 29.8 | 335.0 | Au | 2.62 | 0.1 | 1 38 61 | Au 42%, Br 32%, Sm 26% |
| 33.4 | 299.0 | Au | 2.33 | 0.1 | 32 3 65 | Au 34%, Sm 34%, Br 33% |
| 36.5 | 274.3 | Au | 3.73 | 0.2 | 3 5 92 | Au 34%, Sm 33%, Br 33% |
| 37.3 | 268.2 | Au | 2.28 | 0.1 | 0 94 5 | Au 68%, Br 19% |
| 47.9 | 208.6 | Au | 4.24 | 0.2 | 1 1 97 | Br 46%, Sm 28%, Au 26% |
| 52.9 | 189.2 | Au | 0.354 | 0.0 | 0 70 30 | Sm 46%, Br 40% |
| 54.3 | 184.1 | Au | 1.70 | 0.1 | 5 12 83 | Au 38%, Br 33%, Sm 29% |
| 56.0 | 178.6 | Au | 0.486 | 0.0 | 6 61 33 | Au 59%, Br 22%, Sm 20% |
| 58.9 | 169.9 | Au | 2.53 | 0.1 | 70 29 1 | Sm 42%, Br 39%, Au 19% |
| 68.2 | 146.6 | Au | 15.7 | 0.8 | 2 1 97 | Br 70%, Sm 26% |
| 71.9 | 139.0 | Au | 3.90 | 0.2 | 2 15 83 | Br 56%, Sm 22%, Au 21% |
| 74.1 | 134.9 | Au | 3.21 | 0.2 | 6 2 92 | Au 64%, Br 26% |
| 78.9 | 126.7 | Au | 6.53 | 0.3 | 0 1 99 | Br 71%, Sm 26% |
| 83.5 | 119.8 | Au | 39.4 | 2.0 | 1 6 93 | Br 88% |
| 86.2 | 116.0 | Au | 6.21 | 0.3 | 0 12 87 | Br 83% |
| 88.6 | 112.9 | Au | 3.01 | 0.2 | 3 10 87 | Br 84% |
| 90.5 | 110.5 | Au | 31.9 | 1.6 | 10 2 88 | Br 80%, Sm 16% |
| 92.9 | 107.7 | Au | 154 | 8.0 | 2 0 98 | Br 76%, Sm 23% |
| 96.2 | 104.0 | Au | 7.41 | 0.4 | 6 71 23 | Br 71%, Sm 27% |
| 99.5 | 100.5 | Au | 8.09 | 0.4 | 4 4 91 | Br 55%, Au 35% |
| 101.1 | 99.0 | Au | 4.96 | 0.3 | 7 45 48 | Br 65%, Sm 31% |
| 108.6 | 92.1 | Au | 13.3 | 0.7 | 17 76 7 | Br 88% |
| 109.7 | 91.2 | Au | 49.4 | 2.6 | 1 52 47 | Br 81% |
| 110.1 | 90.8 | Au | 42.1 | 2.2 | 0 99 1 | Br 69%, Sm 18% |
| 112.4 | 88.9 | Au | 83.4 | 4.3 | 30 38 32 | Br 67%, Sm 23% |
| 113.6 | 88.0 | Au | 29.2 | 1.5 | 5 87 8 | Br 87% |
| 115.7 | 86.4 | Au | 25.6 | 1.3 | 48 51 1 | Br 71%, Sm 23% |
| 120.2 | 83.2 | Au | 21.7 | 1.1 | 5 59 36 | Br 80% |
| 121.8 | 82.1 | Au | 61.9 | 3.2 | 15 84 0 | Br 80% |
| 124.1 | 80.6 | Au | 70.3 | 3.6 | 1 41 59 | Br 61%, Sm 27% |
| 125.2 | 79.8 | Au | 71.6 | 3.7 | 2 85 13 | Br 65%, Sm 23% |
| 128.3 | 77.9 | Au | 208 | 10.8 | 3 86 11 | Br 81%, Sm 16% |
| 128.9 | 77.6 | Au | 350 | 18.1 | 0 96 4 | Br 66%, Sm 31% |
| 130.2 | 76.8 | Au | 1.20 | 0.1 | 2 13 85 | Br 89% |
| 131.1 | 76.3 | Au | 30.5 | 1.6 | 6 83 11 | Br 89% |
| 136.3 | 73.3 | Au | 3.15 | 0.2 | 10 4 86 | Br 83% |
| 137.8 | 72.5 | Au | 25.1 | 1.3 | 1 51 49 | Br 84% |
| 138.8 | 72.1 | Au | 8.48 | 0.4 | 0 65 35 | Br 62%, Sm 23% |
| 143.8 | 69.5 | Au | 15.4 | 0.8 | 48 40 12 | Br 70%, Sm 24% |
| 146.1 | 68.4 | Au | 186 | 9.6 | 2 1 98 | Br 60%, Au 27% |
| 148.0 | 67.6 | Au | 29.5 | 1.5 | 11 43 46 | Br 73%, Sm 18% |
| 150.8 | 66.3 | Au | 11.7 | 0.6 | 54 4 42 | Br 76% |
| 158.6 | 63.0 | Au | 36.6 | 1.9 | 12 0 88 | Br 71%, Sm 18% |
| 159.6 | 62.7 | Au | 1.38 | 0.1 | 0 23 77 | Br 66%, Sm 22% |
| 166.1 | 60.2 | Au | 53.5 | 2.8 | 91 1 9 | Br 55%, Sm 34% |
| 172.2 | 58.1 | Au | 22.9 | 1.2 | 68 13 20 | Br 62%, Au 21%, Sm 17% |
| 174.1 | 57.4 | Au | 52.3 | 2.7 | 96 4 1 | Br 63%, Sm 33% |
| 176.9 | 56.5 | Au | 2.30 | 0.1 | 37 42 21 | Au 49%, Sm 26%, Br 24% |
| 178.0 | 56.2 | Au | 120 | 6.2 | 89 1 10 | Br 50%, Sm 46% |
| 180.3 | 55.5 | Au | 3.17 | 0.2 | 79 11 10 | Sm 54%, Br 46% |

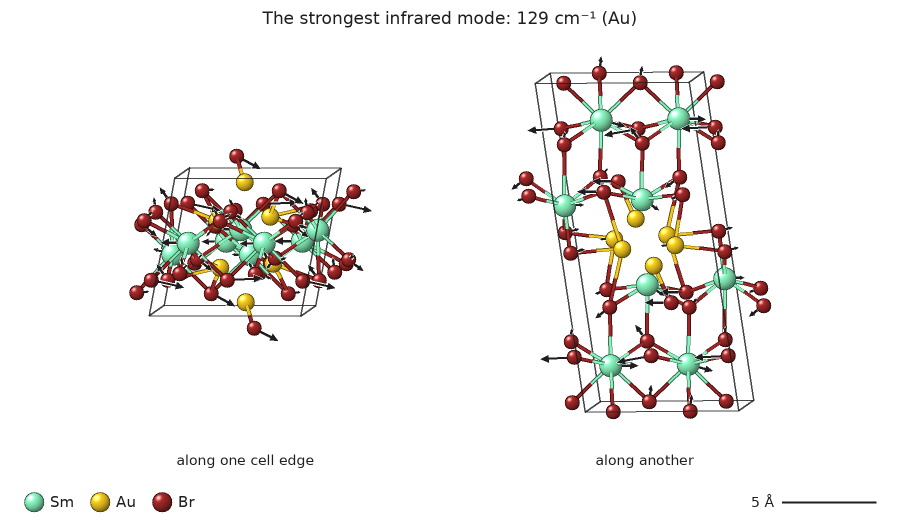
The strongest infrared mode of polymorph S6 of Sm4Au3Br11, at 129 cm⁻¹ (Au). Its kinetic energy and motion: Br 66%, Sm 31%. The arrows give the atoms' displacements, much enlarged and seen along two edges of the cell. Those under 15% of the largest are left out.

## The spectrum

A line's oscillator tensor is S(αβ) = 4π(e²/4πε₀) p(α) p(β)/V, with e²/4πε₀ = 14.400 eV Å and V = 1054.47 Å³, times 521.47² to put it in cm⁻². With ε∞, from the permittivity's run, in the last row:

| cm⁻¹ | S xx | yy | zz | yz | xz | xy |
| --- | --- | --- | --- | --- | --- | --- |
| 23.9 | 98 | 11 | 39 | -20 | -62 | 32 |
| 29.8 | 2 | 97 | 152 | -121 | 18 | -14 |
| 33.4 | 72 | 6 | 145 | 29 | -102 | -20 |
| 36.5 | 10 | 18 | 329 | -77 | 57 | -13 |
| 37.3 | 0 | 207 | 12 | -49 | 2 | -9 |
| 47.9 | 6 | 5 | 395 | 47 | 49 | 6 |
| 52.9 | 0 | 24 | 10 | 16 | 1 | 1 |
| 54.3 | 9 | 19 | 135 | 51 | 34 | 13 |
| 56.0 | 3 | 29 | 15 | -21 | -6 | 9 |
| 58.9 | 169 | 70 | 3 | -14 | 22 | -109 |
| 68.2 | 25 | 17 | 1461 | -158 | -191 | 21 |
| 71.9 | 8 | 55 | 310 | 130 | -50 | -21 |
| 74.1 | 17 | 7 | 283 | -44 | -70 | 11 |
| 78.9 | 0 | 8 | 618 | -69 | 11 | -1 |
| 83.5 | 52 | 223 | 3494 | -883 | -425 | 107 |
| 86.2 | 1 | 74 | 519 | -196 | -19 | 7 |
| 88.6 | 9 | 28 | 252 | 84 | -47 | -16 |
| 90.5 | 302 | 59 | 2691 | -400 | -901 | 134 |
| 92.9 | 231 | 60 | 14455 | 931 | -1828 | -118 |
| 96.2 | 41 | 506 | 163 | 287 | -82 | -144 |
| 99.5 | 33 | 34 | 708 | -155 | -152 | 33 |
| 101.1 | 34 | 214 | 226 | -220 | -88 | 86 |
| 108.6 | 221 | 969 | 87 | 291 | -139 | -462 |
| 109.7 | 47 | 2452 | 2229 | -2338 | -324 | 340 |
| 110.1 | 0 | 4002 | 27 | 327 | 2 | 26 |
| 112.4 | 2387 | 3040 | 2560 | 2790 | -2472 | -2693 |
| 113.6 | 150 | 2421 | 226 | -740 | -184 | 602 |
| 115.7 | 1179 | 1257 | 18 | 151 | -146 | -1217 |
| 120.2 | 95 | 1229 | 750 | -960 | -267 | 342 |
| 121.8 | 903 | 4997 | 24 | 348 | -148 | -2124 |
| 124.1 | 59 | 2731 | 3939 | -3280 | -480 | 400 |
| 125.2 | 113 | 5821 | 918 | 2312 | 322 | 810 |
| 128.3 | 603 | 17168 | 2180 | 6117 | -1147 | -3218 |
| 128.9 | 87 | 32010 | 1420 | -6743 | 352 | -1671 |
| 130.2 | 2 | 15 | 98 | -38 | -14 | 5 |
| 131.1 | 174 | 2411 | 331 | 894 | -240 | -647 |
| 136.3 | 30 | 11 | 261 | 54 | 88 | 18 |
| 137.8 | 20 | 1215 | 1171 | -1192 | -152 | 155 |
| 138.8 | 0 | 524 | 287 | -388 | -1 | 1 |
| 143.8 | 703 | 597 | 179 | 326 | 354 | 648 |
| 146.1 | 296 | 143 | 17378 | -1579 | -2267 | 206 |
| 148.0 | 307 | 1228 | 1292 | 1260 | 630 | 614 |
| 150.8 | 612 | 43 | 468 | 142 | 535 | 162 |
| 158.6 | 407 | 10 | 3084 | 176 | -1120 | -64 |
| 159.6 | 0 | 30 | 102 | -55 | -4 | 2 |
| 166.1 | 4658 | 29 | 439 | -112 | -1429 | 366 |
| 172.2 | 1480 | 275 | 434 | -346 | -802 | 638 |
| 174.1 | 4795 | 176 | 35 | 78 | 407 | 918 |
| 176.9 | 80 | 93 | 46 | 66 | 61 | 87 |
| 178.0 | 10237 | 121 | 1150 | 373 | 3431 | 1113 |
| 180.3 | 239 | 33 | 32 | 32 | 87 | 88 |
| ε∞ | 5.541 | 5.946 | 4.700 | -0.114 | -0.188 | -0.137 |

Each line is a damped oscillator, which adds S/(ω₀² − ω² − iγω) to ε∞. A harmonic calculation gives no γ, so for drawing and tabulating the curves it is set to 3 cm⁻¹ plus 2% of ω₀, which is a setting and not a result. The peaks' heights rest on that, and their areas don't. With the complex index N = √ε, the reflectivity at normal incidence is |(N − 1)/(N + 1)|² and the absorption coefficient is 4πω Im N, with ω in cm⁻¹. Where a line is strong enough for its longitudinal frequency to lie well above it compared with the damping, the real part of the permittivity along its polarisation is negative over much of the range between the two, so light of that polarisation is strongly reflected there (a reststrahlen band), with a peak reflectivity that depends on the assumed damping. The permittivity has off-diagonal entries, which mix the polarisations, so these curves from its diagonal are approximate.

| cm⁻¹ | ε xx (real, imaginary) | ε yy (real, imaginary) | ε zz (real, imaginary) | Reflectivity along x, y, z (%) | Mean absorption (cm⁻¹) |
| --- | --- | --- | --- | --- | --- |
| 2 | 7.20, 0.00 | 11.87, 0.01 | 11.02, 0.01 | 20.9 30.3 28.8 | 0.0267 |
| 4 | 7.20, 0.01 | 11.88, 0.01 | 11.03, 0.02 | 20.9 30.3 28.9 | 0.109 |
| 6 | 7.21, 0.01 | 11.89, 0.02 | 11.06, 0.03 | 20.9 30.3 28.9 | 0.251 |
| 8 | 7.22, 0.02 | 11.91, 0.03 | 11.10, 0.05 | 20.9 30.3 29.0 | 0.463 |
| 10 | 7.24, 0.02 | 11.94, 0.03 | 11.15, 0.06 | 21.0 30.4 29.1 | 0.763 |
| 12 | 7.27, 0.03 | 11.97, 0.04 | 11.21, 0.08 | 21.1 30.4 29.2 | 1.18 |
| 14 | 7.31, 0.04 | 12.01, 0.05 | 11.29, 0.10 | 21.2 30.5 29.3 | 1.79 |
| 16 | 7.37, 0.07 | 12.07, 0.07 | 11.40, 0.13 | 21.3 30.6 29.5 | 2.71 |
| 18 | 7.45, 0.11 | 12.13, 0.08 | 11.54, 0.17 | 21.5 30.7 29.7 | 4.29 |
| 20 | 7.59, 0.22 | 12.22, 0.11 | 11.73, 0.24 | 21.8 30.8 30.0 | 7.65 |
| 22 | 7.75, 0.57 | 12.33, 0.18 | 11.97, 0.44 | 22.3 31.0 30.4 | 17.6 |
| 24 | 7.11, 1.20 | 12.37, 0.29 | 11.94, 0.78 | 21.1 31.1 30.4 | 38.1 |
| 26 | 6.66, 0.52 | 12.50, 0.32 | 12.09, 0.69 | 19.6 31.3 30.7 | 26.8 |
| 28 | 6.87, 0.27 | 12.72, 0.60 | 12.58, 1.14 | 20.1 31.6 31.5 | 34.6 |
| 30 | 7.05, 0.26 | 12.31, 1.08 | 12.13, 2.03 | 20.5 31.1 31.1 | 62.0 |
| 32 | 7.17, 0.46 | 12.16, 0.66 | 12.04, 1.86 | 20.9 30.8 30.9 | 60.2 |
| 34 | 6.78, 0.62 | 12.49, 0.69 | 11.76, 2.40 | 19.9 31.3 30.7 | 80.3 |
| 36 | 6.71, 0.31 | 12.64, 1.34 | 11.21, 3.08 | 19.7 31.6 30.3 | 106 |
| 38 | 6.77, 0.17 | 11.48, 1.50 | 9.86, 1.95 | 19.8 29.9 27.3 | 89.6 |
| 40 | 6.87, 0.10 | 11.44, 0.64 | 10.45, 0.98 | 20.0 29.6 28.0 | 44.5 |
| 42 | 6.95, 0.08 | 11.76, 0.36 | 11.13, 0.76 | 20.2 30.1 29.1 | 31.9 |
| 44 | 7.02, 0.08 | 12.01, 0.27 | 11.78, 0.87 | 20.4 30.5 30.2 | 33.1 |
| 46 | 7.08, 0.08 | 12.22, 0.25 | 12.36, 1.50 | 20.6 30.8 31.3 | 51.0 |
| 48 | 7.12, 0.11 | 12.40, 0.27 | 11.58, 2.51 | 20.7 31.1 30.5 | 85.3 |
| 50 | 7.18, 0.10 | 12.58, 0.29 | 11.04, 1.50 | 20.8 31.4 29.2 | 59.5 |
| 52 | 7.26, 0.13 | 12.76, 0.38 | 11.67, 1.13 | 21.0 31.7 30.1 | 52.9 |
| 54 | 7.35, 0.20 | 12.83, 0.48 | 12.00, 1.33 | 21.3 31.8 30.6 | 66.8 |
| 56 | 7.43, 0.33 | 12.90, 0.52 | 12.13, 1.09 | 21.5 31.9 30.8 | 67.7 |
| 58 | 7.37, 0.66 | 12.99, 0.57 | 12.72, 0.91 | 21.4 32.0 31.7 | 79.7 |
| 60 | 6.89, 0.59 | 12.97, 0.50 | 13.43, 0.96 | 20.2 32.0 32.7 | 78.2 |
| 62 | 6.92, 0.28 | 13.18, 0.37 | 14.27, 1.19 | 20.2 32.3 33.9 | 67.8 |
| 64 | 7.05, 0.18 | 13.43, 0.35 | 15.31, 1.78 | 20.5 32.6 35.3 | 82.3 |
| 66 | 7.16, 0.16 | 13.69, 0.37 | 16.40, 3.32 | 20.8 33.0 37.1 | 135 |
| 68 | 7.22, 0.20 | 13.93, 0.44 | 15.16, 6.03 | 20.9 33.4 37.1 | 243 |
| 70 | 7.25, 0.17 | 14.17, 0.50 | 13.17, 4.67 | 21.0 33.7 34.0 | 214 |
| 72 | 7.32, 0.17 | 14.36, 0.59 | 13.89, 3.89 | 21.2 34.0 34.4 | 189 |
| 74 | 7.38, 0.18 | 14.59, 0.56 | 14.68, 3.67 | 21.3 34.3 35.3 | 180 |
| 76 | 7.44, 0.16 | 14.94, 0.56 | 16.05, 3.61 | 21.5 34.7 36.8 | 175 |
| 78 | 7.55, 0.16 | 15.35, 0.63 | 17.80, 4.79 | 21.7 35.2 39.1 | 220 |
| 80 | 7.67, 0.20 | 15.79, 0.77 | 18.98, 6.36 | 22.0 35.8 40.8 | 285 |
| 82 | 7.79, 0.28 | 16.22, 1.08 | 20.51, 9.87 | 22.3 36.3 43.7 | 427 |
| 84 | 7.85, 0.36 | 16.33, 1.35 | 16.93, 13.03 | 22.5 36.5 43.7 | 605 |
| 86 | 7.99, 0.41 | 16.64, 1.28 | 16.89, 11.21 | 22.8 36.8 42.3 | 551 |
| 88 | 8.19, 0.63 | 17.19, 1.27 | 20.51, 13.25 | 23.3 37.5 45.7 | 612 |
| 90 | 8.13, 1.08 | 17.86, 1.41 | 22.44, 21.85 | 23.4 38.2 51.4 | 928 |
| 92 | 7.72, 1.16 | 18.61, 1.64 | 13.81, 34.65 | 22.5 39.0 58.2 | 1475 |
| 94 | 7.51, 0.91 | 19.45, 2.08 | -7.61, 29.75 | 21.9 39.9 64.7 | 1881 |
| 96 | 7.65, 0.66 | 20.00, 2.73 | -9.31, 14.84 | 22.1 40.5 64.1 | 1643 |
| 98 | 7.90, 0.57 | 20.65, 2.74 | -5.19, 8.83 | 22.6 41.1 55.9 | 1306 |
| 100 | 8.15, 0.60 | 22.02, 3.05 | -2.51, 6.57 | 23.2 42.4 45.5 | 1095 |
| 102 | 8.43, 0.65 | 23.62, 3.64 | -0.35, 4.76 | 23.9 43.7 32.0 | 891 |
| 104 | 8.84, 0.78 | 25.95, 4.75 | 2.11, 3.88 | 24.8 45.6 20.0 | 728 |
| 106 | 9.35, 1.15 | 28.90, 7.45 | 4.47, 4.16 | 26.0 48.0 21.4 | 790 |
| 108 | 9.85, 1.93 | 30.77, 13.40 | 6.16, 5.94 | 27.3 50.6 27.6 | 1168 |
| 110 | 10.09, 3.22 | 26.33, 19.69 | 5.25, 8.08 | 28.6 51.4 32.2 | 1747 |
| 112 | 8.95, 5.24 | 21.37, 19.49 | 3.46, 8.32 | 29.3 49.8 33.4 | 2088 |
| 114 | 6.56, 5.01 | 18.87, 17.21 | 2.06, 6.35 | 25.9 47.6 29.5 | 2037 |
| 116 | 5.49, 3.95 | 20.50, 14.33 | 3.37, 4.43 | 22.1 46.3 21.7 | 1627 |
| 118 | 5.45, 2.68 | 25.36, 14.41 | 5.35, 4.22 | 19.1 48.6 22.6 | 1381 |
| 120 | 5.96, 2.41 | 30.30, 19.48 | 6.86, 5.28 | 19.7 52.5 26.8 | 1570 |
| 122 | 5.72, 2.48 | 31.75, 27.04 | 7.77, 7.13 | 19.3 55.8 31.2 | 2001 |
| 124 | 5.60, 1.93 | 32.77, 35.84 | 6.34, 9.94 | 18.1 59.1 36.0 | 2526 |
| 126 | 5.90, 1.68 | 30.81, 50.39 | 3.77, 9.45 | 18.5 63.5 35.8 | 3109 |
| 128 | 5.93, 1.78 | 12.18, 73.21 | 2.80, 9.04 | 18.7 70.2 35.7 | 4158 |
| 130 | 5.71, 1.49 | -27.72, 63.55 | 1.27, 7.32 | 17.8 77.0 33.8 | 4918 |
| 132 | 5.84, 1.07 | -35.78, 34.77 | 2.05, 5.11 | 17.7 81.1 25.2 | 4467 |
| 134 | 6.18, 0.80 | -29.38, 19.15 | 3.89, 4.30 | 18.4 82.9 21.4 | 3824 |
| 136 | 6.55, 0.72 | -22.67, 12.51 | 5.59, 4.79 | 19.4 82.7 24.3 | 3423 |
| 138 | 6.91, 0.74 | -18.46, 9.57 | 6.50, 5.72 | 20.3 82.0 27.4 | 3243 |
| 140 | 7.28, 0.88 | -15.60, 7.04 | 7.85, 6.40 | 21.3 82.5 30.0 | 3093 |
| 142 | 7.57, 1.25 | -12.74, 5.39 | 10.16, 8.91 | 22.2 81.9 35.7 | 3073 |
| 144 | 7.44, 1.68 | -10.60, 4.65 | 10.72, 15.40 | 22.2 80.0 44.0 | 3402 |
| 146 | 7.25, 1.71 | -9.05, 4.17 | 2.24, 22.26 | 21.8 78.0 53.8 | 4019 |
| 148 | 7.23, 1.67 | -8.22, 3.83 | -7.53, 16.69 | 21.7 77.1 61.2 | 4242 |
| 150 | 7.24, 1.66 | -7.51, 2.88 | -8.25, 9.61 | 21.8 79.5 64.3 | 3977 |
| 152 | 7.26, 1.47 | -6.41, 2.07 | -6.41, 5.96 | 21.6 81.1 63.7 | 3558 |
| 154 | 7.64, 1.26 | -5.33, 1.60 | -4.38, 4.36 | 22.4 81.1 58.2 | 3134 |
| 156 | 8.20, 1.35 | -4.39, 1.31 | -2.80, 4.18 | 23.7 80.1 48.1 | 2829 |
| 158 | 8.70, 1.68 | -3.59, 1.12 | -2.59, 4.82 | 24.9 78.1 45.9 | 2785 |
| 160 | 9.19, 2.05 | -2.91, 0.98 | -3.50, 4.09 | 26.1 75.5 53.3 | 2797 |
| 162 | 9.93, 2.75 | -2.31, 0.87 | -3.16, 2.70 | 28.0 72.2 57.0 | 2640 |
| 164 | 10.40, 4.35 | -1.76, 0.79 | -2.34, 2.00 | 30.2 67.0 54.0 | 2518 |
| 166 | 9.18, 6.08 | -1.28, 0.74 | -1.73, 1.72 | 30.8 59.2 48.5 | 2485 |
| 168 | 7.95, 5.67 | -0.83, 0.73 | -1.25, 1.44 | 28.8 48.0 43.5 | 2247 |
| 170 | 8.58, 5.70 | -0.44, 0.78 | -0.72, 1.30 | 29.6 33.0 33.6 | 1991 |
| 172 | 8.89, 7.46 | -0.19, 0.87 | -0.37, 1.33 | 32.6 23.0 25.2 | 2044 |
| 174 | 7.42, 9.52 | -0.05, 0.85 | -0.11, 1.30 | 35.3 18.8 19.8 | 2215 |
| 176 | 5.26, 10.68 | 0.12, 0.76 | 0.13, 1.41 | 37.5 13.9 15.8 | 2353 |
| 178 | 1.42, 11.34 | 0.30, 0.67 | -0.02, 1.54 | 42.1 9.2 18.5 | 2671 |
| 180 | -2.01, 8.07 | 0.50, 0.54 | -0.19, 1.18 | 44.8 4.9 21.5 | 2600 |
| 182 | -2.00, 4.65 | 0.73, 0.43 | 0.00, 0.78 | 42.1 2.0 17.5 | 2095 |
| 184 | -1.00, 2.79 | 0.97, 0.36 | 0.29, 0.55 | 33.4 0.8 9.2 | 1539 |
| 186 | -0.06, 1.82 | 1.19, 0.31 | 0.56, 0.43 | 20.0 0.7 3.5 | 1075 |
| 188 | 0.70, 1.28 | 1.39, 0.28 | 0.79, 0.35 | 8.4 1.0 1.2 | 729 |
| 190 | 1.28, 0.95 | 1.57, 0.25 | 1.00, 0.30 | 3.9 1.5 0.5 | 511 |
| 192 | 1.75, 0.73 | 1.74, 0.23 | 1.18, 0.26 | 3.5 2.1 0.5 | 384 |
| 194 | 2.12, 0.58 | 1.90, 0.21 | 1.34, 0.23 | 4.2 2.7 0.8 | 304 |
| 196 | 2.43, 0.48 | 2.05, 0.20 | 1.49, 0.20 | 5.2 3.2 1.1 | 251 |
| 198 | 2.68, 0.40 | 2.18, 0.19 | 1.62, 0.19 | 6.1 3.8 1.6 | 213 |
| 200 | 2.90, 0.34 | 2.31, 0.17 | 1.74, 0.17 | 6.9 4.3 2.0 | 185 |
| 202 | 3.09, 0.29 | 2.43, 0.16 | 1.85, 0.16 | 7.7 4.8 2.4 | 163 |
| 204 | 3.25, 0.25 | 2.55, 0.15 | 1.96, 0.14 | 8.3 5.3 2.8 | 145 |
| 206 | 3.40, 0.22 | 2.66, 0.15 | 2.05, 0.13 | 8.8 5.8 3.2 | 131 |
| 208 | 3.52, 0.20 | 2.76, 0.14 | 2.14, 0.13 | 9.3 6.2 3.6 | 119 |
| 210 | 3.64, 0.17 | 2.85, 0.13 | 2.23, 0.12 | 9.8 6.6 3.9 | 109 |
| 212 | 3.74, 0.16 | 2.95, 0.12 | 2.31, 0.11 | 10.1 7.0 4.3 | 100 |
| 214 | 3.83, 0.14 | 3.03, 0.12 | 2.38, 0.10 | 10.5 7.3 4.6 | 92.6 |
| 216 | 3.91, 0.13 | 3.11, 0.11 | 2.45, 0.10 | 10.8 7.7 4.9 | 86.2 |
| 218 | 3.99, 0.12 | 3.19, 0.11 | 2.52, 0.09 | 11.1 8.0 5.2 | 80.5 |

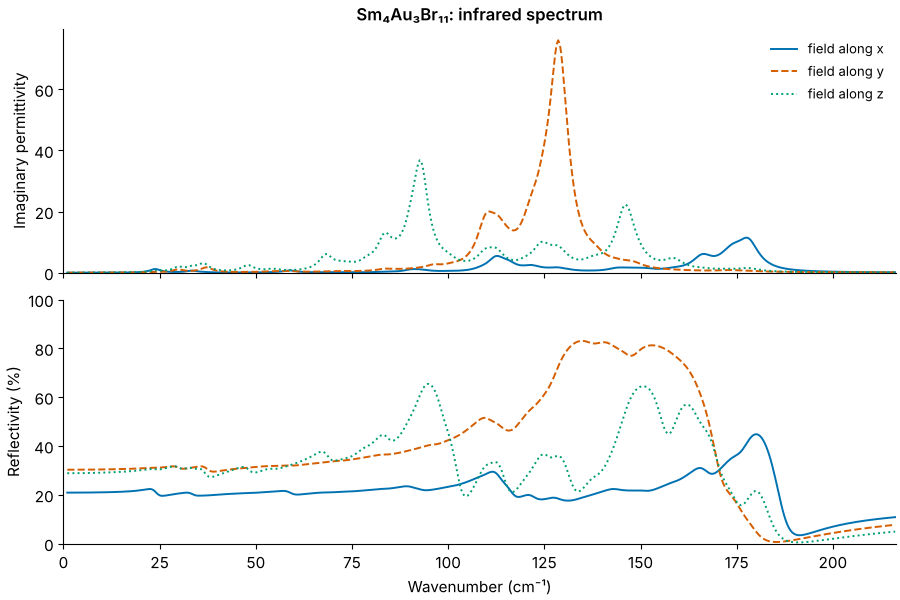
The imaginary permittivity (top) and the reflectivity at normal incidence (bottom) of polymorph S6 of Sm4Au3Br11, for light polarised along each Cartesian axis. Each line has an assumed width of 3 cm⁻¹ plus 2% of its frequency.

Without damping, the widest bands of negative permittivity are 181–187 cm⁻¹ along x; 151–170 cm⁻¹ along y; 159–165 cm⁻¹ along z. The widest bands were found on a grid that stops at some weak modes' narrow breaks and steps over others; with no break under 0.5 cm⁻¹ ending one, the widest is 128–170 cm⁻¹ along y and 146–156 cm⁻¹ along z; only bands with an end that moves by over 3% are named, and only for this ordering.

## Error bars

The whole strength is 1937 ± 1 km/mol per formula unit. Worked out again, it changes by 0.3 with the field's response from the other k-mesh.

The error bars are numerical, and rounded up. They leave out the functional's own error, which is usually the larger, and all effects of temperature.

## Limits

Widths are assumed. Overtones, combinations, free carriers and the shifts that a powder's grains cause are left out.
